# Ideal strength: Sn5PbCO4, polymorph S52

The nominal charges in Sn5PbCO4 are Sn +2, Pb +2, C -4 and O -2.

## Ideal strength of Sn5PbCO4, polymorph S52

The ideal strength is the highest stress that a perfect crystal bears before it gives way. A real one fails at its flaws far sooner, but the ideal strength sets the limit, and shows which bonds go first and whether shear or tension is the easier way to fail.

The settings and the unstrained structure are those of the elastic constants: VASP with plane waves up to 600 eV and r²SCAN+rVV10, in a cell of 44 atoms with a 6×5×3 k-mesh. In this calculation the cell at rest has no gap, so every cell's levels are filled by linear tetrahedra, whether or not its distortion opens one. There is no spin polarisation or spin–orbit coupling. A load is applied in steps, each to the last one's relaxed cell. One strain is imposed, and the other five and the atoms relax until those stresses match the unstrained cell's, to forces under 10 meV/Å, or 20 after eight points. A relaxation starts from a guess in the open learned potential PET-OMat, where that stays near the start. That guess could break a bond too soon, so where the stress falls by over 3% straight after its highest, the step is done again without it. A load ends once its stress has fallen by about 2% from its highest, or after twelve steps or 1,200 core-hours, or at a step that doesn't settle. So only the first peak is found, which may be a slip or a change of structure rather than a fracture. The first pull is across the most widely spaced planes. The shear slides the most widely spaced planes along their shortest repeat, in one sense only. The cell keeps whatever symmetry the load leaves it, so a weaker way of failing that breaks that symmetry, or needs a larger cell, would be missed. The numbers of k-points and of points in the Fourier grids stay as they were, so along a stretch the k-mesh gets finer and the grids coarser.

For each point the listings have VASP's last cycle, its energy in eV and its stress, and then the largest force. The stress is in kbar, in the order xx, yy, zz, xy, yz, zx, and is positive in compression. In the tables it is multiplied by −0.1 and resolved on the load. It is the true stress, and the strain is the engineering one. Normal stresses first have the finite basis's offset taken off, which is 0.185 GPa, with tension positive, times the unstrained volume over the cell's own. The unstrained cell keeps a stress of 0.002 -0.008 -0.002 0.007 -0.003 0.002 GPa, with tension positive and in the order xx, yy, zz, yz, xz, xy. Indices are the conventional cell's, and Cartesian directions refer to the Cartesian frame of the conventional cell's vectors. The unstrained cell's last point was:

```
DAV:  14    -0.875869372545E+03   -0.59517E-08   -0.88090E-08 14490   0.449E-03
   1 F= -.87586937E+03 E0= -.87586937E+03  d E =0.000000E+00
  in kB      -1.87592    -1.76957    -1.83530    -0.01895    -0.06967     0.02507
```

### The pull across (0 0 1)

In Cartesian axes the pull is along (0.01, 0.01, 1.00). Each step adds a strain of 4% to the last cell.

Step 1:

```
point 1
DAV:  12    -0.875224055971E+03    0.20198E-05   -0.64004E-06 21990   0.336E-02
   1 F= -.87522406E+03 E0= -.87522406E+03  d E =0.000000E+00
  in kB     -15.35303   -18.47854   -53.74017    -0.17936    -0.40400     4.22218
  largest force 2182.3 meV/Å
point 2
DAV:  15    -0.875711383528E+03   -0.18120E-05   -0.10470E-05 20700   0.333E-02
   1 F= -.87571138E+03 E0= -.87571138E+03  d E =0.000000E+00
  in kB      -1.76733    -2.95048    -6.33554    -0.03619    -0.25147    -0.16347
  largest force 335.9 meV/Å
point 3
DAV:  15    -0.875733841861E+03   -0.97731E-07   -0.12957E-06 18585   0.210E-02
   1 F= -.87573384E+03 E0= -.87573384E+03  d E =0.000000E+00
  in kB      -1.09446    -0.24237   -11.48200    -0.00585    -0.08134    -1.01271
  largest force 167.1 meV/Å
point 4
DAV:  12    -0.875738130289E+03    0.15217E-05   -0.16203E-05 26865   0.425E-02
   1 F= -.87573813E+03 E0= -.87573813E+03  d E =0.000000E+00
  in kB      -1.30484    -2.23553   -14.49732    -0.07083    -0.12254     0.70600
  largest force 200.6 meV/Å
point 5
DAV:  12    -0.875744783626E+03   -0.15012E-05   -0.49370E-06 23280   0.338E-02
   1 F= -.87574478E+03 E0= -.87574478E+03  d E =0.000000E+00
  in kB      -2.57984    -2.37646   -11.21777    -0.08439    -0.23741     0.11627
  largest force 94.9 meV/Å
point 6
DAV:  11    -0.875747625554E+03    0.14110E-05   -0.45267E-06 21735   0.266E-02
   1 F= -.87574763E+03 E0= -.87574763E+03  d E =0.000000E+00
  in kB      -1.70855    -1.90962   -11.21663     0.10771    -0.15445    -0.19018
  largest force 49.9 meV/Å
point 7
DAV:  12    -0.875748617366E+03   -0.10410E-05   -0.91489E-06 28380   0.255E-02
   1 F= -.87574862E+03 E0= -.87574862E+03  d E =0.000000E+00
  in kB      -1.71804    -1.58261   -11.51830    -0.09823    -0.20640    -0.01984
  largest force 71.9 meV/Å
point 8
DAV:  11    -0.875749317481E+03    0.41989E-06   -0.14771E-05 30570   0.405E-02
   1 F= -.87574932E+03 E0= -.87574932E+03  d E =0.000000E+00
  in kB      -1.84851    -2.00047   -11.67286    -0.04301    -0.27884    -0.00011
  largest force 100.4 meV/Å
point 9
DAV:  11    -0.875749921024E+03   -0.48303E-06   -0.43905E-06 22200   0.275E-02
   1 F= -.87574992E+03 E0= -.87574992E+03  d E =0.000000E+00
  in kB      -1.91789    -1.92798   -11.24481    -0.01940    -0.13444     0.01088
  largest force 22.2 meV/Å
point 10
DAV:  11    -0.875750190951E+03   -0.60061E-06   -0.14254E-05 31410   0.329E-02
   1 F= -.87575019E+03 E0= -.87575019E+03  d E =0.000000E+00
  in kB      -1.89600    -1.87561   -10.90888    -0.02682    -0.21852    -0.08084
  largest force 47.3 meV/Å
point 11
DAV:   8    -0.875750232722E+03   -0.33127E-07   -0.74521E-06 24120   0.548E-02
   1 F= -.87575023E+03 E0= -.87575023E+03  d E =0.000000E+00
  in kB      -1.75753    -1.57643   -10.88300    -0.00840    -0.14481    -0.13714
  largest force 15.4 meV/Å
```

The last point's cell, positions and forces are:

```
  volume of cell :      973.12
      direct lattice vectors                 reciprocal lattice vectors
     7.576594358  0.009024224 -0.062508165     0.131945145 -0.002444550 -0.005234797
     0.164955021  9.008764315 -0.049163352    -0.000331774  0.110876985 -0.024207017
     0.622402290  3.109837863 14.235663633     0.000578219  0.000372184  0.070139525

 POSITION                                       TOTAL-FORCE (eV/Angst)
 -----------------------------------------------------------------------------------
      5.64333      6.18785      0.85490         0.004376     -0.002905      0.002018
      5.69519      4.97968     13.27441         0.001833     -0.004955     -0.003892
      0.62181      1.49383      0.63834         0.002902     -0.004187      0.001100
      1.37292      5.93665     -0.04271         0.001556     -0.002745      0.004483
      5.87496      3.69328     13.28896         0.000347     -0.004258      0.002361
      5.36825      5.03662      0.35602        -0.007220     -0.010269     -0.007524
      4.39910      2.40555     -0.00834        -0.006562      0.002558      0.013696
      1.60388      1.92466      1.36070         0.000746     -0.001538     -0.000080
      6.13342      5.67453     12.28892         0.000720      0.004241     -0.005342
      6.13455      7.12734      0.05881         0.000079      0.006525     -0.001783
      3.13767      4.29459      2.25611        -0.000029      0.001470     -0.001436
      5.01498     10.05957     12.10530         0.000054      0.000854      0.000371
      1.73324      7.77144     14.12684         0.000002     -0.006934     -0.001235
      0.47475      0.20636      0.53829         0.000691      0.003069      0.000511
      1.33907      6.44093      1.13862        -0.000284      0.000995      0.003262
      5.45718      6.48995      2.05905         0.005089      0.000770      0.008530
      2.23924      9.69644     13.13171         0.001209      0.006960     -0.011236
      7.37947      2.30175      0.02652        -0.005158      0.003920     -0.002640
      3.48435      8.28891      0.51976        -0.000266      0.000300     -0.002807
      6.99627      8.23163     12.03544        -0.001054      0.002794     -0.000470
      7.09909     10.34112     12.04160         0.000300      0.001293     -0.001351
      3.60548     11.46180     12.69343         0.002099     -0.001399      0.002946
      1.17596      3.98766      2.08316         0.000989      0.000768      0.000788
      4.93275      3.49391      1.88015        -0.000653      0.000818     -0.000880
      5.13126      7.67936      8.98021        -0.000941     -0.000740     -0.000956
      1.45212      3.36793      6.09114        -0.000801      0.000079     -0.000211
      7.42414     10.65687      7.72250        -0.001052     -0.001374     -0.003587
      5.30289      3.91079      6.05658        -0.001851     -0.000636     -0.000908
      7.58846      9.98501      4.76601        -0.000551      0.002056      0.003342
      1.50927      8.65700      9.20737         0.000693     -0.000169      0.000111
      3.61592      1.76094      4.86826         0.001899     -0.001189      0.002980
      0.69227      6.59424     12.31144         0.001783     -0.000767     -0.001066
      4.88384      7.89427     12.16151         0.001039     -0.000298     -0.000980
      5.40420      8.93195      1.14024         0.000526      0.000980     -0.001603
      2.00911      8.34921      1.96190        -0.000589      0.001514      0.002308
      3.71292     10.14083      7.85010        -0.000541      0.000846     -0.000921
      5.35169      8.37497      5.95122        -0.001698     -0.000728     -0.001426
      3.47434      5.62916      7.69896        -0.000119      0.000636     -0.000416
      7.48890      6.34325      7.90698        -0.000048      0.001735      0.000170
      1.73996      7.97942      6.21444         0.001362     -0.001638      0.000250
      5.20370      3.40148      9.19157        -0.000459      0.000804      0.000319
      7.40721      5.71448      4.76348        -0.000546     -0.000056      0.003673
      1.40604      3.99491      9.25118        -0.000401      0.000928     -0.001838
      3.62368      6.10461      4.47651         0.000530     -0.000128      0.001365
 -----------------------------------------------------------------------------------
    total drift:                                0.007502      0.002888      0.004717
```

The table follows the longest of each kind of bond that the unstrained crystal has, which are the contacts within 1.2 times an atom's nearest distance and under 1 Å longer than the sum of the covalent radii, or else under 1.1 times that sum, counting only a cation's distances to anions. Together, the steps are:

| strain (%) | stress (GPa) | energy (meV/atom) | volume (Å³/atom) | space group | longest Pb–O (Å) | longest Sn–O (Å) |
| --- | --- | --- | --- | --- | --- | --- |
| 0.00 | -0.002 | 0.00 | 21.451 | P1 | 2.778 | 2.426 |
| 4.00 | 0.909 | 2.71 | 22.116 | P1 | 3.058 | 2.401 |

In the relaxed steps the other five stresses stay within 0.014 GPa of the unstrained cell's. The first step's rise in stress over its strain is 22.8 GPa, where the elastic tensor, calculated separately, gives 29.9 for a very small one. The work of a step is the mean of stress times volume at its two ends, times its logarithmic strain, summed over the components. Up to step 1 that comes to 2.5 meV per atom, against a rise in energy of 2.7.

The stress was at its highest in the last relaxed step, and the next step did not finish, so that stress, 0.91 GPa at a strain of 4.0%, is only a lower bound on this path's strength.

### The shear on (0 0 −1) along [1 0 0]

In Cartesian axes the plane's normal is (-0.01, -0.01, -1.00), and the side that it faces slides along (1.00, 0.00, -0.01). Each step adds a strain of 5.3% to the last cell.

Step 1:

```
point 1
DAV:  13    -0.875559306918E+03    0.73149E-06   -0.17365E-06 20460   0.213E-02
   1 F= -.87555931E+03 E0= -.87555931E+03  d E =0.000000E+00
  in kB      -1.44843    -1.49928    -8.62424    -0.54671     0.04879    19.38576
  largest force 1698.7 meV/Å
point 2
DAV:  15    -0.875791769482E+03   -0.15476E-05   -0.97351E-06 21360   0.275E-02
   1 F= -.87579177E+03 E0= -.87579177E+03  d E =0.000000E+00
  in kB      -1.45415    -0.92041    -1.14423    -0.29219    -0.15205     4.03938
  largest force 202.2 meV/Å
point 3
DAV:  15    -0.875789427025E+03   -0.11913E-05   -0.16259E-05 33855   0.320E-02
   1 F= -.87578943E+03 E0= -.87578943E+03  d E =0.000000E+00
  in kB      -1.79609    -2.09392    -1.29676    -0.02504    -0.17837     3.46133
  largest force 262.9 meV/Å
point 4
DAV:  14    -0.875802621953E+03   -0.10438E-05   -0.89068E-06 29280   0.330E-02
   1 F= -.87580262E+03 E0= -.87580262E+03  d E =0.000000E+00
  in kB      -1.71048    -2.06474    -1.87796     0.05970    -0.33011     4.32896
  largest force 112.2 meV/Å
point 5
DAV:  13    -0.875803766896E+03   -0.13666E-05   -0.40719E-06 22800   0.244E-02
   1 F= -.87580377E+03 E0= -.87580377E+03  d E =0.000000E+00
  in kB      -2.28195    -2.00281    -2.48791     0.02197     0.00282     3.83826
  largest force 95.5 meV/Å
point 6
DAV:  13    -0.875806047313E+03    0.15298E-05   -0.12255E-06 18090   0.171E-02
   1 F= -.87580605E+03 E0= -.87580605E+03  d E =0.000000E+00
  in kB      -1.85719    -1.87676    -2.09556     0.02027    -0.20518     3.58552
  largest force 69.4 meV/Å
point 7
DAV:  11    -0.875807243526E+03   -0.11995E-06   -0.86392E-06 26670   0.274E-02
   1 F= -.87580724E+03 E0= -.87580724E+03  d E =0.000000E+00
  in kB      -1.47051    -2.20976    -1.95009     0.00091    -0.13399     3.65221
  largest force 37.9 meV/Å
point 8
DAV:  11    -0.875808335010E+03   -0.16842E-06   -0.47927E-06 23430   0.342E-02
   1 F= -.87580834E+03 E0= -.87580834E+03  d E =0.000000E+00
  in kB      -1.86905    -2.00588    -1.90292     0.01947    -0.12746     3.64235
  largest force 47.4 meV/Å
point 9
DAV:  12    -0.875808651021E+03   -0.62162E-06   -0.69630E-06 24585   0.277E-02
   1 F= -.87580865E+03 E0= -.87580865E+03  d E =0.000000E+00
  in kB      -2.00033    -2.42449    -2.27138     0.02773    -0.16039     3.55110
  largest force 169.8 meV/Å
point 10
DAV:  11    -0.875809768163E+03    0.16833E-06   -0.74461E-06 24375   0.263E-02
   1 F= -.87580977E+03 E0= -.87580977E+03  d E =0.000000E+00
  in kB      -1.94935    -1.98522    -2.30680    -0.05408    -0.03274     3.42925
  largest force 52.0 meV/Å
point 11
DAV:  12    -0.875810431362E+03   -0.47128E-06   -0.83930E-06 26310   0.301E-02
   1 F= -.87581043E+03 E0= -.87581043E+03  d E =0.000000E+00
  in kB      -1.81348    -2.05769    -1.95721     0.04414    -0.18299     3.32533
  largest force 121.0 meV/Å
point 12
DAV:  14    -0.875810431914E+03   -0.20740E-05   -0.10859E-06 18630   0.186E-02
   1 F= -.87581043E+03 E0= -.87581043E+03  d E =0.000000E+00
  in kB      -1.84073    -2.07950    -1.98822     0.03602    -0.18460     3.32434
  largest force 119.6 meV/Å
point 13
DAV:  11    -0.875810836018E+03   -0.37613E-06   -0.14607E-05 33165   0.323E-02
   1 F= -.87581084E+03 E0= -.87581084E+03  d E =0.000000E+00
  in kB      -1.78593    -1.85598    -2.02889    -0.06246    -0.04769     3.33567
  largest force 13.3 meV/Å
```

The last point's cell, positions and forces are:

```
  volume of cell :      945.81
      direct lattice vectors                 reciprocal lattice vectors
     7.601076885 -0.034948395 -0.089031438     0.131577594 -0.001595376  0.002102235
     0.112280150  9.081000453 -0.136019577     0.000222385  0.109756331 -0.024097565
    -0.181869480  2.999332499 13.659275728     0.000859840  0.001082559  0.072984062

 POSITION                                       TOTAL-FORCE (eV/Angst)
 -----------------------------------------------------------------------------------
      5.62925      6.32496      0.96670         0.000141     -0.005689      0.001730
      4.89132      4.88506     12.56815         0.001025      0.000049     -0.000195
      0.58548      1.48139      0.50162        -0.000422      0.003591     -0.000522
      1.17179      8.93412     13.54488        -0.001028     -0.000796     -0.002306
      4.94214      3.59508     12.70925         0.002706      0.000600     -0.001518
      5.68280      5.10737      0.62745        -0.001684      0.006217      0.000846
      4.30914      5.60687     13.46144        -0.005405     -0.002879      0.000688
      1.62235      1.88042      1.16853         0.002197      0.004518     -0.008475
      5.35878      5.42616     11.50251        -0.002974      0.000347      0.001055
      6.08727      7.24474      0.12135         0.000908     -0.000774      0.004441
      3.20678      4.28860      2.08664        -0.002869      0.004230      0.001989
      4.18661      9.91109     11.58133        -0.001776     -0.001125      0.005087
      1.04004      7.64157     13.46495         0.000533      0.001205      0.000858
      0.37373      0.20659      0.43230         0.010940      0.003889     -0.003554
      1.26920      6.43653      1.06596        -0.001345     -0.000713     -0.000053
      5.17780      6.77358      2.06244         0.006486     -0.000334      0.000036
      1.33825      9.61521     12.48734        -0.001895      0.001674      0.000980
      7.37866      2.28280     -0.10257        -0.004814     -0.008357      0.009099
      3.33004      8.36351      0.41789         0.002359     -0.000030      0.002513
      6.17573      8.09758     11.61048        -0.001079     -0.000713      0.000316
      6.27713     10.20810     11.54280        -0.000080     -0.000441     -0.000072
      2.75321     11.34055     12.00298        -0.002624     -0.001188     -0.000785
      1.23313      3.92372      1.93742         0.001510      0.000228      0.000439
      4.99861      3.39739      1.81928         0.000378     -0.003233      0.000271
      4.74586      7.69339      8.45588         0.007074      0.002049     -0.002410
      1.00967      3.20602      5.83726        -0.000673      0.003568     -0.000168
      6.91472     10.53991      7.32588        -0.000595      0.000742      0.000829
      4.89280      3.94088      5.80468         0.001217      0.003697     -0.000812
      7.27366      9.83798      4.35908         0.004575      0.000766     -0.005818
      1.06014      8.66548      8.82892        -0.005662      0.001558     -0.001519
      3.28027      1.77428      4.59271        -0.005009     -0.002415      0.001584
      7.46131      6.47904     11.58336         0.000553     -0.000646     -0.000022
      4.05687      7.76111     11.43426         0.001343      0.000089     -0.003993
      5.20974      9.04402      1.08085        -0.001889     -0.002048     -0.001524
      1.81585      8.42634      1.81911        -0.001383      0.001676      0.000984
      3.24016     10.22655      7.49759        -0.002609     -0.005461     -0.000778
      4.88942      8.46824      5.53163         0.003158      0.001303     -0.001901
      3.01519      5.61506      7.38509         0.000296      0.001183      0.002866
      7.06745      6.19618      7.56856         0.000033     -0.005775      0.001199
      1.30904      7.84725      5.90401        -0.000616      0.002909     -0.003237
      4.88250      3.39610      8.89661        -0.000327     -0.000466     -0.002672
      7.10665      5.53425      4.43150         0.000077     -0.002312      0.002106
      1.00533      3.92391      8.95315         0.002756     -0.000702     -0.000184
      3.36151      6.07063      4.06982        -0.003511      0.000007      0.002604
 -----------------------------------------------------------------------------------
    total drift:                               -0.001205     -0.000747     -0.000538
```

Step 2:

```
point 1
DAV:  17    -0.875397070919E+03   -0.11857E-05   -0.67242E-07 18630   0.127E-02
   1 F= -.87539707E+03 E0= -.87539707E+03  d E =0.000000E+00
  in kB      -1.32512    -1.75867    -8.75368    -0.17391    -0.88205    22.91953
  largest force 1692.9 meV/Å
point 2
DAV:  15    -0.875645197015E+03   -0.16399E-05   -0.71642E-06 20985   0.313E-02
   1 F= -.87564520E+03 E0= -.87564520E+03  d E =0.000000E+00
  in kB      -1.37492    -0.86799    -0.85510    -0.06526    -0.44145     7.32497
  largest force 191.6 meV/Å
point 3
DAV:  15    -0.875645063962E+03    0.53535E-06   -0.12318E-05 30480   0.348E-02
   1 F= -.87564506E+03 E0= -.87564506E+03  d E =0.000000E+00
  in kB      -1.48895    -3.09853    -2.00603     0.07935     0.23369     5.47227
  largest force 373.3 meV/Å
point 4
DAV:  14    -0.875659859906E+03   -0.55705E-07   -0.10712E-05 27420   0.323E-02
   1 F= -.87565986E+03 E0= -.87565986E+03  d E =0.000000E+00
  in kB      -1.60137    -1.69074    -1.85152    -0.06543    -0.30246     6.80264
  largest force 71.2 meV/Å
point 5
DAV:  13    -0.875667078305E+03   -0.12769E-06   -0.59594E-06 26265   0.243E-02
   1 F= -.87566708E+03 E0= -.87566708E+03  d E =0.000000E+00
  in kB      -2.11652    -1.89089    -2.45673    -0.02059    -0.09409     6.01376
  largest force 104.6 meV/Å
point 6
DAV:  14    -0.875671275779E+03    0.54003E-06   -0.13240E-05 28440   0.371E-02
   1 F= -.87567128E+03 E0= -.87567128E+03  d E =0.000000E+00
  in kB      -2.14483    -3.61788    -3.19967     0.37354    -0.02052     5.37412
  largest force 223.5 meV/Å
point 7
DAV:  15    -0.875671274186E+03    0.21073E-05   -0.10112E-06 18630   0.162E-02
   1 F= -.87567127E+03 E0= -.87567127E+03  d E =0.000000E+00
  in kB      -2.14075    -3.61143    -3.19630     0.36907    -0.02216     5.37148
  largest force 223.8 meV/Å
point 8
DAV:  12    -0.875672411757E+03   -0.47759E-06   -0.19995E-05 25560   0.374E-02
   1 F= -.87567241E+03 E0= -.87567241E+03  d E =0.000000E+00
  in kB      -2.50123    -1.93243    -1.54996    -0.08581    -0.03865     5.50197
  largest force 106.9 meV/Å
point 9
DAV:  11    -0.875677384964E+03    0.11044E-05   -0.20294E-05 31980   0.693E-02
   1 F= -.87567738E+03 E0= -.87567738E+03  d E =0.000000E+00
  in kB      -1.25993    -1.40919    -1.93510    -0.04414    -0.10752     5.40063
  largest force 57.7 meV/Å
point 10
DAV:  11    -0.875678254359E+03   -0.10703E-05   -0.43200E-06 21735   0.274E-02
   1 F= -.87567825E+03 E0= -.87567825E+03  d E =0.000000E+00
  in kB      -1.68160    -1.64775    -1.85192     0.01340    -0.13235     5.28460
  largest force 30.8 meV/Å
point 11
DAV:  12    -0.875678848661E+03   -0.39741E-06   -0.13725E-06 17925   0.175E-02
   1 F= -.87567885E+03 E0= -.87567885E+03  d E =0.000000E+00
  in kB      -1.78697    -1.83545    -1.91113     0.03551    -0.04796     5.22254
  largest force 20.5 meV/Å
point 12
DAV:  10    -0.875679116135E+03   -0.10856E-05   -0.20787E-05 29775   0.382E-02
   1 F= -.87567912E+03 E0= -.87567912E+03  d E =0.000000E+00
  in kB      -1.82640    -1.90642    -2.14125     0.00713    -0.06482     5.21174
  largest force 19.1 meV/Å
```

The last point's cell, positions and forces are:

```
  volume of cell :      950.65
      direct lattice vectors                 reciprocal lattice vectors
     7.607048571 -0.047253675 -0.088715483     0.131555246 -0.001224036  0.009073830
     0.100360140  9.094942281 -0.228169169     0.000412333  0.109372162 -0.022900197
    -0.916800814  2.867523669 13.678887999     0.000860090  0.001816432  0.072782223

 POSITION                                       TOTAL-FORCE (eV/Angst)
 -----------------------------------------------------------------------------------
      5.58454      6.37591      0.99587        -0.002389     -0.000646     -0.000279
      4.12470      4.75772     12.52905         0.001784     -0.003696     -0.002271
      0.54168      1.47140      0.44504         0.003360     -0.001632      0.003278
      0.37021      8.76590     13.51302        -0.002358      0.000787      0.000923
      4.09711      3.48361     12.75501         0.001432     -0.001554     -0.003720
      5.77128      5.15425      0.74205        -0.005380      0.001445     -0.002318
      3.59083      5.59436     13.35412        -0.002167     -0.001352      0.001226
      1.59017      1.86531      1.09431        -0.016389     -0.008825     -0.004117
      4.63294      5.19526     11.43108         0.001731      0.007022      0.005595
      6.02243      7.28328      0.12017        -0.002006      0.000579      0.001469
      3.19991      4.29324      2.00903         0.001420      0.000309     -0.002198
      3.37360      9.65559     11.64509         0.003060      0.000861     -0.005622
      0.31631      7.47017     13.43885        -0.002441      0.004761      0.003288
      0.29779      0.20372      0.40178         0.005748      0.010526     -0.004729
      1.19775      6.40609      1.01019        -0.002511      0.000139     -0.011365
      5.03509      6.85399      2.03333        -0.000651      0.003582     -0.001871
      0.46750      9.45355     12.44732         0.005481     -0.012908      0.012293
      6.43261      5.13370     13.50890         0.007922      0.004104      0.001171
      3.21000      8.35013      0.32655        -0.000850      0.001449     -0.001827
      5.39221      7.89273     11.70878         0.002278      0.000664      0.005664
      5.46233     10.00410     11.56835        -0.000638      0.001064      0.002717
      1.93261     11.11296     11.92895        -0.001546     -0.003849     -0.000404
      1.23344      3.90257      1.89755         0.002255     -0.002705      0.005385
      4.97985      3.39077      1.77427        -0.001356      0.000213      0.002453
      4.48982      7.73708      8.39761         0.001112      0.000100     -0.002721
      0.72374      3.11338      5.82929         0.004186     -0.001846     -0.002350
      6.59881     10.49075      7.23390         0.001545      0.001213      0.003678
      4.61139      3.94433      5.82035        -0.001114     -0.000904      0.000215
      7.02117      9.75056      4.25569         0.001261     -0.002749      0.007360
      0.72986      8.61401      8.70740         0.001096      0.001225     -0.004442
      3.04310      1.77464      4.57528         0.003338     -0.001163     -0.009745
      6.70544      6.30298     11.57709         0.000872      0.001243     -0.003897
      3.31322      7.53604     11.29257         0.001199      0.001335     -0.000652
      5.05854      9.07289      1.01271        -0.005847      0.008234      0.009152
      1.68882      8.42702      1.72099        -0.000548     -0.001200      0.000683
      2.88518     10.24386      7.40774         0.003147     -0.000005     -0.006331
      4.59916      8.50136      5.47901        -0.003747      0.002733     -0.002382
      2.74181      5.63964      7.35831        -0.003475     -0.003211     -0.000204
      6.71500      6.08531      7.49125         0.001568     -0.002233      0.007318
      0.97206      7.72843      5.81475        -0.003153     -0.004767      0.000289
      4.60558      3.34840      8.89979         0.002547      0.001134      0.000115
      6.86822      5.38518      4.34784        -0.001684     -0.001529      0.000382
      0.74826      3.91962      8.90541        -0.001173     -0.001158      0.000483
      3.17893      6.08919      4.04495         0.003080      0.003211     -0.001690
 -----------------------------------------------------------------------------------
    total drift:                               -0.015174     -0.005837     -0.000851
```

Step 3:

```
point 1
DAV:  14    -0.875208242614E+03   -0.74548E-06   -0.99183E-07 18690   0.171E-02
   1 F= -.87520824E+03 E0= -.87520824E+03  d E =0.000000E+00
  in kB      -1.43417    -1.86346    -8.04350     0.34004    -1.57826    24.48272
  largest force 1657.8 meV/Å
point 2
DAV:  15    -0.875465221833E+03   -0.12492E-05   -0.85918E-06 21105   0.221E-02
   1 F= -.87546522E+03 E0= -.87546522E+03  d E =0.000000E+00
  in kB      -1.44373    -1.21864    -0.94955     0.14649    -0.51325     8.66252
  largest force 181.4 meV/Å
point 3
DAV:  14    -0.875481572763E+03    0.15199E-05   -0.11753E-05 25140   0.380E-02
   1 F= -.87548157E+03 E0= -.87548157E+03  d E =0.000000E+00
  in kB      -1.17564    -1.74889    -1.95153     0.06202    -0.17650     6.42124
  largest force 189.6 meV/Å
point 4
DAV:  15    -0.875482837781E+03   -0.37067E-06   -0.15114E-05 30495   0.416E-02
   1 F= -.87548284E+03 E0= -.87548284E+03  d E =0.000000E+00
  in kB      -1.52096    -2.90818    -2.49425    -0.09174    -0.24003     4.91980
  largest force 158.5 meV/Å
point 5
DAV:  15    -0.875496441069E+03    0.14188E-05   -0.60518E-06 24195   0.250E-02
   1 F= -.87549644E+03 E0= -.87549644E+03  d E =0.000000E+00
  in kB      -2.41749    -2.14535    -1.98819     0.11547     0.29850     5.29955
  largest force 97.2 meV/Å
point 6
DAV:  13    -0.875502242688E+03    0.38327E-06   -0.10015E-05 23025   0.382E-02
   1 F= -.87550224E+03 E0= -.87550224E+03  d E =0.000000E+00
  in kB      -1.39955    -1.02294    -2.60726     0.01629    -0.12288     5.78225
  largest force 95.9 meV/Å
point 7
DAV:  12    -0.875513315502E+03   -0.11326E-05   -0.21452E-05 25020   0.479E-02
   1 F= -.87551332E+03 E0= -.87551332E+03  d E =0.000000E+00
  in kB      -1.69726    -1.42256    -1.76764    -0.15337    -0.19764     4.93771
  largest force 44.4 meV/Å
point 8
DAV:  14    -0.875515891498E+03    0.14587E-05   -0.71682E-06 24885   0.366E-02
   1 F= -.87551589E+03 E0= -.87551589E+03  d E =0.000000E+00
  in kB      -1.88948    -2.60087    -1.88951     0.04650     0.18105     3.42584
  largest force 113.1 meV/Å
point 9
DAV:  13    -0.875523484332E+03    0.19342E-05   -0.78152E-06 24705   0.344E-02
   1 F= -.87552348E+03 E0= -.87552348E+03  d E =0.000000E+00
  in kB      -2.00931    -1.96054    -1.76547    -0.00444     0.08209     2.68620
  largest force 84.6 meV/Å
point 10
DAV:  17    -0.875523483573E+03    0.95388E-08   -0.84125E-07 18630   0.127E-02
   1 F= -.87552348E+03 E0= -.87552348E+03  d E =0.000000E+00
  in kB      -2.01154    -1.97167    -1.76610    -0.00128     0.07554     2.67884
  largest force 84.6 meV/Å
point 11
DAV:  13    -0.875524840147E+03    0.83331E-06   -0.33492E-06 23160   0.285E-02
   1 F= -.87552484E+03 E0= -.87552484E+03  d E =0.000000E+00
  in kB      -1.63153    -1.84806    -2.35818     0.00640    -0.18539     2.38297
  largest force 42.7 meV/Å
point 12
DAV:  10    -0.875528160453E+03   -0.98436E-06   -0.19550E-05 32445   0.468E-02
   1 F= -.87552816E+03 E0= -.87552816E+03  d E =0.000000E+00
  in kB      -1.84421    -1.63208    -1.60490    -0.03677    -0.11876     2.45454
  largest force 32.3 meV/Å
point 13
DAV:  11    -0.875528855075E+03   -0.20857E-05   -0.10104E-05 26835   0.310E-02
   1 F= -.87552886E+03 E0= -.87552886E+03  d E =0.000000E+00
  in kB      -1.76379    -1.64648    -1.80434    -0.00348    -0.00848     2.16776
  largest force 32.2 meV/Å
point 14
DAV:  10    -0.875529468262E+03    0.25371E-06   -0.34114E-06 20565   0.313E-02
   1 F= -.87552947E+03 E0= -.87552947E+03  d E =0.000000E+00
  in kB      -1.69250    -1.78835    -1.92087     0.07642    -0.09119     2.21026
  largest force 25.6 meV/Å
point 15
DAV:   9    -0.875529554539E+03    0.11862E-05   -0.18489E-05 30045   0.434E-02
   1 F= -.87552955E+03 E0= -.87552955E+03  d E =0.000000E+00
  in kB      -1.94165    -1.89685    -2.02821    -0.05375    -0.13786     2.17723
  largest force 25.2 meV/Å
point 16
DAV:  10    -0.875529659595E+03   -0.11886E-05   -0.21281E-05 33495   0.373E-02
   1 F= -.87552966E+03 E0= -.87552966E+03  d E =0.000000E+00
  in kB      -1.71310    -1.76794    -1.87865     0.06377    -0.06492     2.19745
  largest force 12.3 meV/Å
point 17
DAV:  17    -0.875529663390E+03   -0.13738E-06   -0.87174E-07 18630   0.127E-02
   1 F= -.87552966E+03 E0= -.87552966E+03  d E =0.000000E+00
  in kB      -1.83081    -1.87277    -1.98851     0.05121    -0.06888     2.19617
  largest force 7.2 meV/Å
```

The last point's cell, positions and forces are:

```
  volume of cell :      954.29
      direct lattice vectors                 reciprocal lattice vectors
     7.619233900 -0.048990600 -0.088184100     0.131426207 -0.000858304  0.015978648
     0.105196700  9.072436600 -0.377922600     0.000460272  0.109344762 -0.020978257
    -1.650132200  2.638079800 13.714232600     0.000857769  0.003007691  0.072441597

 POSITION                                       TOTAL-FORCE (eV/Angst)
 -----------------------------------------------------------------------------------
      5.45278      6.30631      0.91724        -0.000459     -0.000784     -0.000677
      3.23331      4.43317     12.53118         0.000174     -0.001149      0.000457
      0.39039      1.38594      0.40876        -0.001263      0.000322      0.000059
     -0.53312      8.42565     13.44782        -0.001331     -0.000977      0.001493
      3.17710      3.18122     12.81992         0.000092     -0.002329     -0.000016
      5.64255      5.07959      0.68118        -0.001754     -0.003980     -0.004285
      2.71714      5.33550     13.30963        -0.000308     -0.001202      0.003205
      1.43713      1.79708      1.04719        -0.000295     -0.000189     -0.000227
      3.74883      4.81525     11.41764        -0.002706     -0.000323     -0.001118
      5.88293      7.19781      0.02909        -0.000395     -0.001096     -0.000404
      3.06250      4.25967      1.89583        -0.000645      0.000432     -0.001395
      2.48072      9.26106     11.66081        -0.000138      0.001244     -0.001040
     -0.58138      7.12795     13.39931        -0.002712     -0.000233     -0.000510
      0.14283      0.11971      0.40120        -0.003017     -0.001409      0.001488
      1.02542      6.31852      0.89718        -0.003721      0.000180      0.000142
      4.90239      6.79486      1.95040         0.000363     -0.000167      0.004983
     -0.43277      9.08710     12.36527         0.001141      0.000169     -0.001949
      5.55922      4.80003     13.47853        -0.001150      0.000186     -0.001313
      3.05141      8.24260      0.20564        -0.001058      0.000132      0.001858
      4.47489      7.50927     11.66128        -0.001264      0.000016     -0.003738
      4.55804      9.64603     11.48153         0.001512      0.001250      0.000963
      1.03496     10.73807     11.84391        -0.000846      0.000987     -0.000099
      1.10629      3.84084      1.84856         0.000312      0.000479      0.000861
      4.83320      3.34065      1.73831         0.002011     -0.002797      0.006108
      4.50832      7.89497      8.34181         0.000125     -0.003224     -0.000950
      0.66129      3.12493      5.79869         0.002972     -0.003636      0.000967
      6.42758      1.42720      7.43529         0.000906     -0.000484     -0.001124
      4.52725      3.97778      5.77695         0.001547      0.002084      0.000248
      6.96854      9.71380      4.10280        -0.003103      0.004392     -0.004823
      0.64614      8.64064      8.55292         0.003320      0.000359      0.000479
      2.98525      1.77703      4.53583         0.002740      0.000587     -0.000741
      5.82346      5.93687     11.55740        -0.001240     -0.001686     -0.000627
      2.40777      7.13555     11.40154        -0.003149     -0.001063      0.001034
      4.89159      8.98230      0.90322        -0.001618      0.000473      0.000986
      1.52660      8.34226      1.59220        -0.001038      0.000414      0.001818
      2.77224     10.27700      7.21633         0.001907      0.001520      0.001251
      4.54572      8.50858      5.37929         0.001899      0.000642     -0.000457
      2.72407      5.73601      7.35898         0.000215      0.000335      0.001208
      6.60847      6.07901      7.40066         0.003372      0.002218     -0.000740
      0.86559      7.69565      5.70403         0.000742      0.004203     -0.002174
      4.51429      3.34822      8.84711         0.003078      0.002625      0.001086
      6.79556      5.35110      4.25985         0.004077     -0.001017      0.000640
      0.69847      3.99683      8.84622         0.000252      0.001560     -0.000588
      3.07923      6.10189      4.01305         0.000456      0.000934     -0.002342
 -----------------------------------------------------------------------------------
    total drift:                                0.000177      0.000899      0.009345
```

The table follows the longest of each kind of bond that the unstrained crystal has, which are the contacts within 1.2 times an atom's nearest distance and under 1 Å longer than the sum of the covalent radii, or else under 1.1 times that sum, counting only a cation's distances to anions. Together, the steps are:

| strain (%) | stress (GPa) | energy (meV/atom) | volume (Å³/atom) | space group | longest Pb–O (Å) | longest Sn–O (Å) |
| --- | --- | --- | --- | --- | --- | --- |
| 0.00 | 0.002 | 0.00 | 21.451 | P1 | 2.778 | 2.426 |
| 5.34 | 0.334 | 1.33 | 21.496 | P1 | 2.797 | 2.424 |
| 10.67 | 0.521 | 4.32 | 21.606 | P1 | 2.842 | 2.425 |
| 16.04 | 0.220 | 7.72 | 21.688 | P1 | 2.839 | 2.420 |

In the relaxed steps the other five stresses stay within 0.020 GPa of the unstrained cell's. The first step's rise in stress over its strain is 6.2 GPa, where the elastic tensor, calculated separately, gives 7.9 for a very small one. The work of a step is the mean of stress times volume at its two ends, times its logarithmic strain, summed over the components. Up to step 2 that comes to 4.2 meV per atom, against a rise in energy of 4.3.

The highest stress is 0.52 GPa, at step 2, so the peak lies at a strain between 5.3 and 16.0%. If the curve bends downwards, no step rises by more than the one before it, so the peak is at most 2 × 0.521 − 0.334 = 0.71 GPa. The strength is then 0.52 to 0.71 GPa. At step 3 the bond that has stretched most in proportion, which need not be the longest, is Pb–O, from 2.65 Å at rest to 2.81.

### All the loads

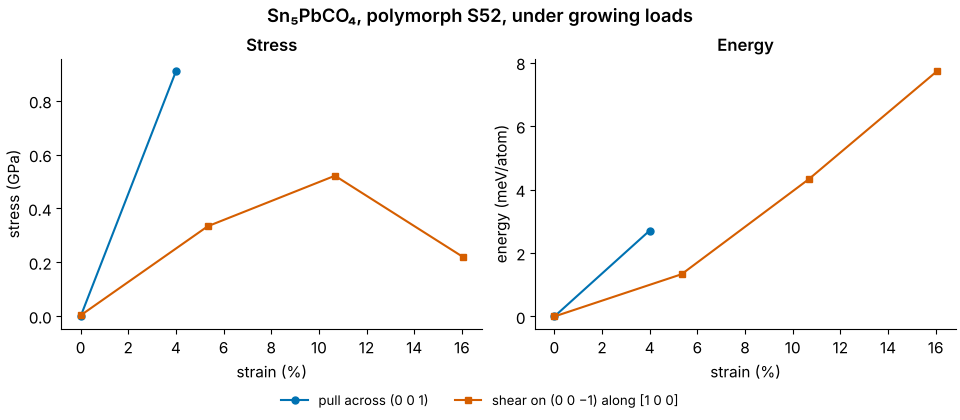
The stress (left) and the energy (right) of polymorph S52 along each load, with the other strains and the atoms relaxed at every step. A curve's peak, which lies near its highest point, is its ideal strength. A curve that ends without a peak gives only a lower bound on its strength.

These strengths are for a perfect crystal at 0 K, with its symmetry kept, and along these loads alone. The weakest direction may be another, and vibrations and flaws would lower them all. Their ranges come from the steps' size alone, and leave out the k-mesh and the functional's error.
